# Local structure and the atoms' vibrations: Na2Cu4TeCl8, polymorph S777

The nominal charges in Na2Cu4TeCl8 are Na +1, Cu +2, Te -2 and Cl -1.

The phonons here are calculated in the learned interatomic potential that was used for the structure search.

Total scattering and X-ray absorption fine structure see distances between atoms, blurred by vibration. Neighbours tend to move together, so the blur is less than their separate motions would give. For two atoms joined by the unit vector d, the mean square relative displacement is σ² = d·U₁·d + d·U₂·d − 2⟨(d·u₁)(d·u₂)⟩, where U is an atom's own mean square displacement and the last term is summed over all the phonons with their phases.

## Polymorph S777

The phonons are the learned potential's, from a supercell of 1500 atoms and a mesh of 20×8×8 wave vectors. Distances are those of its static structure, with no thermal expansion.

### Near contacts

Each row is a set of contacts that symmetry makes equal, in the first shell of its two elements. Two elements are listed if their shortest distance is within 1.25 times the larger of their nearest-neighbour distances. A shell ends at the widest gap in their distances that begins within 1.35 times the shortest. σ² is in Å². The last column is the share of the two atoms' separate motion at 300 K that their moving together removes.

| Pair | Length (Å) | In the primitive cell | σ² at 20 K | σ² at 100 K | σ² at 200 K | σ² at 300 K | σ² at 450 K | σ² at 600 K | Correlation |
| --- | --- | --- | --- | --- | --- | --- | --- | --- | --- |
| Na–Cl | 2.609 | 1 | 0.0051 | 0.0057 | 0.0079 | 0.0107 | 0.0153 | 0.0200 | 68% |
| Na–Cl | 2.617 | 1 | 0.0052 | 0.0059 | 0.0082 | 0.0112 | 0.0160 | 0.0210 | 68% |
| Na–Cl | 2.640 | 1 | 0.0056 | 0.0063 | 0.0090 | 0.0124 | 0.0178 | 0.0233 | 68% |
| Na–Cl | 2.656 | 1 | 0.0058 | 0.0066 | 0.0096 | 0.0133 | 0.0192 | 0.0252 | 67% |
| Na–Cl | 2.723 | 1 | 0.0066 | 0.0081 | 0.0125 | 0.0176 | 0.0257 | 0.0339 | 72% |
| Na–Cl | 2.725 | 1 | 0.0061 | 0.0073 | 0.0109 | 0.0152 | 0.0221 | 0.0290 | 60% |
| Na–Cl | 2.760 | 1 | 0.0065 | 0.0083 | 0.0130 | 0.0183 | 0.0267 | 0.0352 | 59% |
| Na–Cl | 2.793 | 1 | 0.0068 | 0.0087 | 0.0136 | 0.0193 | 0.0281 | 0.0371 | 54% |
| Na–Cl | 2.810 | 1 | 0.0072 | 0.0097 | 0.0156 | 0.0223 | 0.0326 | 0.0431 | 55% |
| Na–Cl | 2.910 | 1 | 0.0099 | 0.0153 | 0.0266 | 0.0387 | 0.0572 | 0.0759 | 46% |
| Na–Cl | 2.939 | 1 | 0.0098 | 0.0161 | 0.0283 | 0.0413 | 0.0611 | 0.0811 | 36% |
| Cu–Cl | 2.253 | 1 | 0.0031 | 0.0036 | 0.0051 | 0.0069 | 0.0099 | 0.0129 | 87% |
| Cu–Cl | 2.268 | 1 | 0.0032 | 0.0037 | 0.0054 | 0.0074 | 0.0106 | 0.0139 | 81% |
| Cu–Cl | 2.280 | 1 | 0.0033 | 0.0040 | 0.0059 | 0.0081 | 0.0117 | 0.0153 | 85% |
| Cu–Cl | 2.295 | 1 | 0.0029 | 0.0032 | 0.0043 | 0.0058 | 0.0083 | 0.0108 | 80% |
| Cu–Cl | 2.295 | 1 | 0.0033 | 0.0038 | 0.0055 | 0.0075 | 0.0108 | 0.0142 | 82% |
| Cu–Cl | 2.297 | 1 | 0.0029 | 0.0033 | 0.0045 | 0.0060 | 0.0085 | 0.0111 | 78% |
| Cu–Cl | 2.299 | 1 | 0.0031 | 0.0034 | 0.0048 | 0.0065 | 0.0092 | 0.0120 | 83% |
| Cu–Cl | 2.308 | 1 | 0.0037 | 0.0049 | 0.0077 | 0.0108 | 0.0158 | 0.0208 | 79% |
| Cu–Cl | 2.313 | 1 | 0.0032 | 0.0036 | 0.0051 | 0.0070 | 0.0101 | 0.0132 | 78% |
| Cu–Cl | 2.319 | 1 | 0.0031 | 0.0035 | 0.0048 | 0.0066 | 0.0093 | 0.0122 | 80% |
| Cu–Cl | 2.359 | 1 | 0.0046 | 0.0066 | 0.0108 | 0.0154 | 0.0227 | 0.0300 | 72% |
| Cu–Cl | 2.374 | 1 | 0.0037 | 0.0045 | 0.0069 | 0.0096 | 0.0139 | 0.0184 | 71% |
| Cu–Cl | 2.395 | 1 | 0.0052 | 0.0081 | 0.0137 | 0.0199 | 0.0294 | 0.0389 | 66% |
| Cu–Cl | 2.455 | 1 | 0.0055 | 0.0091 | 0.0158 | 0.0230 | 0.0340 | 0.0451 | 54% |
| Cu–Cl | 2.696 | 1 | 0.0066 | 0.0107 | 0.0189 | 0.0276 | 0.0409 | 0.0543 | 39% |
| Cu–Cl | 2.813 | 1 | 0.0073 | 0.0126 | 0.0227 | 0.0333 | 0.0495 | 0.0658 | 29% |
| Te–Cl | 2.522 | 1 | 0.0028 | 0.0034 | 0.0050 | 0.0069 | 0.0099 | 0.0130 | 81% |
| Te–Cl | 2.701 | 1 | 0.0037 | 0.0050 | 0.0081 | 0.0116 | 0.0170 | 0.0225 | 69% |
| Cu–Te | 2.525 | 1 | 0.0024 | 0.0030 | 0.0048 | 0.0068 | 0.0100 | 0.0132 | 84% |
| Cu–Te | 2.528 | 1 | 0.0024 | 0.0030 | 0.0048 | 0.0068 | 0.0099 | 0.0131 | 83% |

Where a shell is narrow, a measurement sees its thermal σ² and the static variance of its lengths added together. By kind, and split at any gap of over 0.2 Å, these are:

| Pair | Contacts in the primitive cell | Mean length (Å) | Static variance (Å²) | Thermal σ² at 20 K (Å²) | At 300 K | Range of lengths (Å) | Range of σ² at 300 K |
| --- | --- | --- | --- | --- | --- | --- | --- |
| Na–Cl | 11 | 2.744 | 0.0115 | 0.0068 | 0.0200 | 2.609 to 2.939 | 0.0107 to 0.0413 |
| Cu–Cl from 2.25 Å | 14 | 2.322 | 0.0028 | 0.0036 | 0.0100 | 2.253 to 2.455 | 0.0058 to 0.0230 |
| Cu–Cl from 2.70 Å | 2 | 2.755 | 0.0034 | 0.0069 | 0.0305 | 2.696 to 2.813 | 0.0276 to 0.0333 |
| Te–Cl | 2 | 2.611 | 0.0080 | 0.0033 | 0.0092 | 2.522 to 2.701 | 0.0069 to 0.0116 |
| Cu–Te | 2 | 2.526 | 0.0000 | 0.0024 | 0.0068 | 2.525 to 2.528 | 0.0068 to 0.0068 |

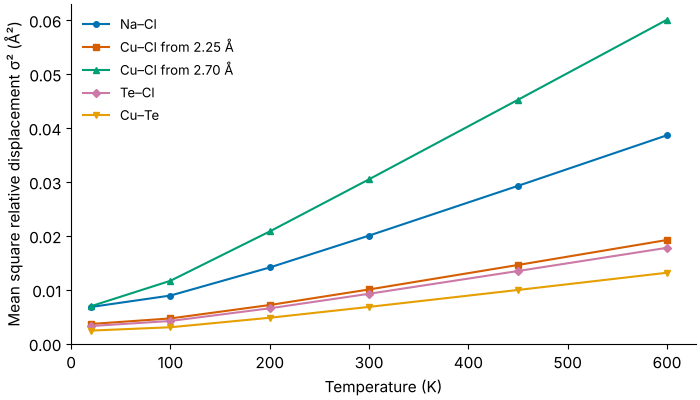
The mean σ² of each kind of near contact in S777. A stiff bond has a small value that rises slowly.

### Pair distribution

Every pair within 13.5 Å adds a Gaussian of variance σ² at its distance. With ρᵢⱼ(r) the pairs of two elements per Å and per atom, each counted from both of its atoms, ρ the atoms per Å³ and w an element's weight, G(r) = Σ wᵢ·wⱼ·ρᵢⱼ(r)/(⟨w⟩²·r) − 4πr·ρ. Here ρ = 1/21.869. For X-rays w is taken as the atomic number, and for neutrons it is the natural element's scattering length in pymatgen's table. At 300 K, in 1/Å²:

| r (Å) | X-rays | neutrons |
| --- | --- | --- |
| 1.20 | −0.69 | −0.69 |
| 1.30 | −0.75 | −0.75 |
| 1.40 | −0.80 | −0.80 |
| 1.50 | −0.86 | −0.86 |
| 1.60 | −0.92 | −0.92 |
| 1.70 | −0.98 | −0.98 |
| 1.80 | −1.03 | −1.03 |
| 1.90 | −1.09 | −1.09 |
| 2.00 | −1.13 | −1.12 |
| 2.10 | −0.88 | −0.85 |
| 2.20 | 0.62 | 0.80 |
| 2.30 | 2.12 | 2.41 |
| 2.40 | 1.36 | 1.06 |
| 2.50 | 1.57 | 0.20 |
| 2.60 | 0.91 | −0.01 |
| 2.70 | −0.20 | −0.32 |
| 2.80 | −0.76 | −0.72 |
| 2.90 | −1.20 | −1.13 |
| 3.00 | −1.45 | −1.36 |
| 3.10 | −1.48 | −1.29 |
| 3.20 | −1.34 | −0.94 |
| 3.30 | −1.08 | −0.54 |
| 3.40 | −0.62 | −0.01 |
| 3.50 | 0.18 | 0.94 |
| 3.60 | 1.08 | 1.96 |
| 3.70 | 1.60 | 2.38 |
| 3.80 | 1.70 | 2.08 |
| 3.90 | 1.65 | 1.47 |
| 4.00 | 1.60 | 0.91 |
| 4.10 | 1.40 | 0.48 |
| 4.20 | 0.92 | 0.14 |
| 4.30 | 0.45 | −0.06 |
| 4.40 | 0.22 | −0.13 |
| 4.50 | 0.08 | −0.15 |
| 4.60 | −0.19 | −0.30 |
| 4.70 | −0.64 | −0.65 |
| 4.80 | −1.09 | −1.03 |
| 4.90 | −1.34 | −1.25 |
| 5.00 | −1.34 | −1.22 |
| 5.10 | −1.11 | −0.96 |
| 5.20 | −0.76 | −0.57 |
| 5.30 | −0.37 | −0.26 |
| 5.40 | 0.01 | −0.04 |
| 5.50 | 0.27 | 0.10 |
| 5.60 | 0.37 | 0.16 |
| 5.70 | 0.37 | 0.23 |
| 5.80 | 0.28 | 0.29 |
| 5.90 | 0.11 | 0.25 |
| 6.00 | −0.03 | 0.13 |
| 6.10 | −0.04 | 0.06 |
| 6.20 | 0.05 | 0.17 |
| 6.30 | 0.09 | 0.39 |
| 6.40 | 0.06 | 0.54 |
| 6.50 | −0.04 | 0.50 |
| 6.60 | −0.18 | 0.26 |
| 6.70 | −0.36 | −0.04 |
| 6.80 | −0.55 | −0.30 |
| 6.90 | −0.69 | −0.47 |
| 7.00 | −0.68 | −0.50 |
| 7.10 | −0.49 | −0.39 |
| 7.20 | −0.15 | −0.14 |
| 7.30 | 0.21 | 0.16 |
| 7.40 | 0.50 | 0.41 |
| 7.50 | 0.69 | 0.56 |
| 7.60 | 0.84 | 0.65 |
| 7.70 | 0.95 | 0.64 |
| 7.80 | 0.94 | 0.49 |
| 7.90 | 0.77 | 0.19 |
| 8.00 | 0.45 | −0.16 |

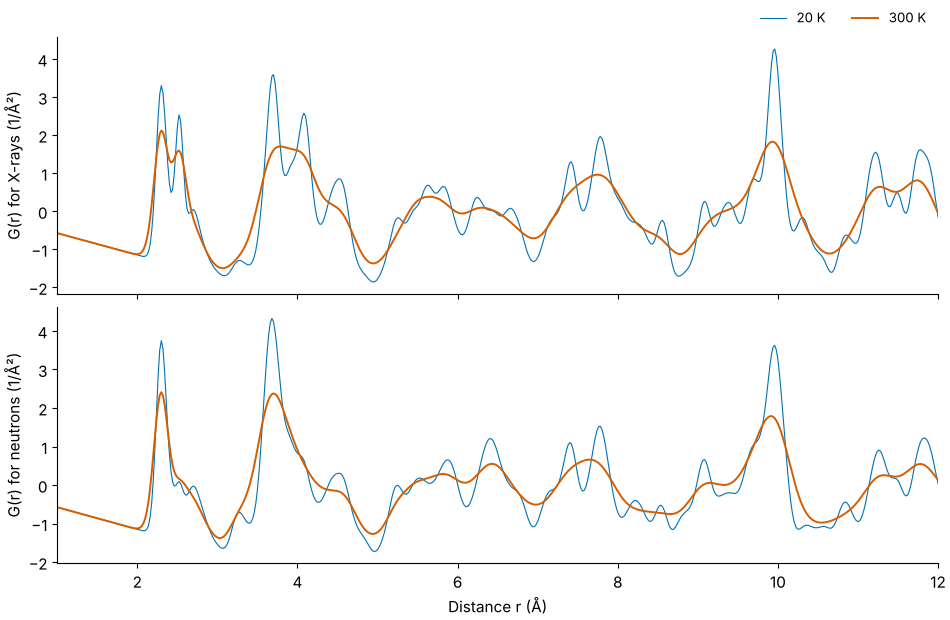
The reduced pair distribution function of S777 at 20 and 300 K, weighted for X-rays and for neutrons. The peaks' widths come from harmonic vibration alone, with no instrument's blur.

### Kinetic energies and isotopes

An atom's kinetic energy K is half of its share of every mode's energy, and its mean force constant is its mass times its mean square angular frequency. K exceeds the classical 3kT/2 by an amount that, when hot, goes as the force constant over the mass, so among one element's sites the stiffest draws the heavy isotopes most. Modes too soft to count elsewhere are given their classical energy here. For a nominal isotope one unit heavier than the element's mean mass m, whether or not it has one, ln β = (K/kT − 3/2)/(m + 1), to first order in the mass. For the first site below at 300 K that is (41.085/25.852 − 1.5)/(22.99 + 1) = 3.72×10⁻³. Between two phases at equilibrium the difference of their 1000 ln β is the vibrational part of the fractionation, per thousand. In the heaviest elements the nucleus's size matters more.

| Element | Atoms | Nearest neighbour (Å) | K at 20 K (meV) | K at 300 K | K at 600 K | Force constant (N/m) | 1000 ln β at 300 K | At 600 K |
| --- | --- | --- | --- | --- | --- | --- | --- | --- |
| Na | 1 | 2.609 | 15.157 | 41.085 | 78.725 | 43 | 3.72 | 0.94 |
| Na | 1 | 2.617 | 14.811 | 40.949 | 78.655 | 40 | 3.50 | 0.89 |
| Cl | 1 | 2.609 | 12.971 | 40.652 | 78.507 | 54 | 1.99 | 0.50 |
| Cl | 1 | 2.308 | 16.798 | 41.522 | 78.949 | 79 | 2.91 | 0.74 |
| Cl | 1 | 2.359 | 15.474 | 40.990 | 78.674 | 63 | 2.35 | 0.59 |
| Cl | 1 | 2.297 | 15.874 | 41.275 | 78.823 | 72 | 2.65 | 0.67 |
| Cl | 1 | 2.295 | 17.275 | 41.699 | 79.041 | 84 | 3.10 | 0.79 |
| Cl | 1 | 2.253 | 16.808 | 41.813 | 79.102 | 87 | 3.22 | 0.82 |
| Cl | 1 | 2.374 | 16.140 | 41.395 | 78.885 | 75 | 2.78 | 0.71 |
| Cl | 1 | 2.295 | 16.307 | 41.415 | 78.894 | 76 | 2.80 | 0.71 |
| Cu | 1 | 2.268 | 9.041 | 39.733 | 78.038 | 49 | 0.57 | 0.14 |
| Cu | 1 | 2.253 | 10.187 | 40.054 | 78.203 | 65 | 0.76 | 0.19 |
| Cu | 1 | 2.295 | 13.718 | 40.880 | 78.625 | 108 | 1.26 | 0.32 |
| Cu | 1 | 2.299 | 12.491 | 40.433 | 78.393 | 85 | 0.99 | 0.25 |
| Te | 1 | 2.522 | 9.685 | 39.823 | 78.083 | 107 | 0.31 | 0.08 |

## Limits

As a test, six supercells were drawn from the harmonic phonons' own distribution of displacements, with zero-point motion. This is the rms force that the harmonic constants miss in them, as a share of the whole, at the first of 100, 300 and 600 K where it passes 40%. The test's supercell is smaller than the phonons', and has harmonic constants of its own. A large share need not shift an element's mean frequency much.

| T (K) | All atoms of S777 | Na | Cl | Cu | Te |
| --- | --- | --- | --- | --- | --- |
| 300 | 41% | 40% | 40% | 45% | 27% |

The motion is harmonic, so the peaks are symmetric. These values have no error bar of their own. The potential has no spins, so magnetic order, its heat capacity and its coupling to the lattice are left out. In S777 41% of the rms force at 300 K isn't harmonic, so its values at that temperature and above are rough. No separate long-range electric term is added to the phonons, so the splitting of longitudinal from transverse optical modes is missing at Γ and rough near it.
